# The vibrations of SrCuHg3Au2I12

The nominal charges in SrCuHg3Au2I12 are Sr +2, Cu +2, Hg +2, Au +1 and I -1. These are the harmonic vibrations of its low states, in a learned interatomic potential.

## S1, at 0.0 meV/atom

Harmonic phonons, in a supercell of 76 atoms: the mean frequency is 2.40 THz and the highest 6.23 THz.
At the few wave vectors tested for instability, no mode lies below 0.3i THz.
On the mesh, 0.3% of the modes came out below 0.3i THz. Imaginary modes count as real in what follows.
The zero-point energy is 14.9 meV/atom. The vibrational free energy is -92.7 meV/atom at 300 K and -535.5 at 900 K, with entropies of 6.64 and 9.91 k per atom.

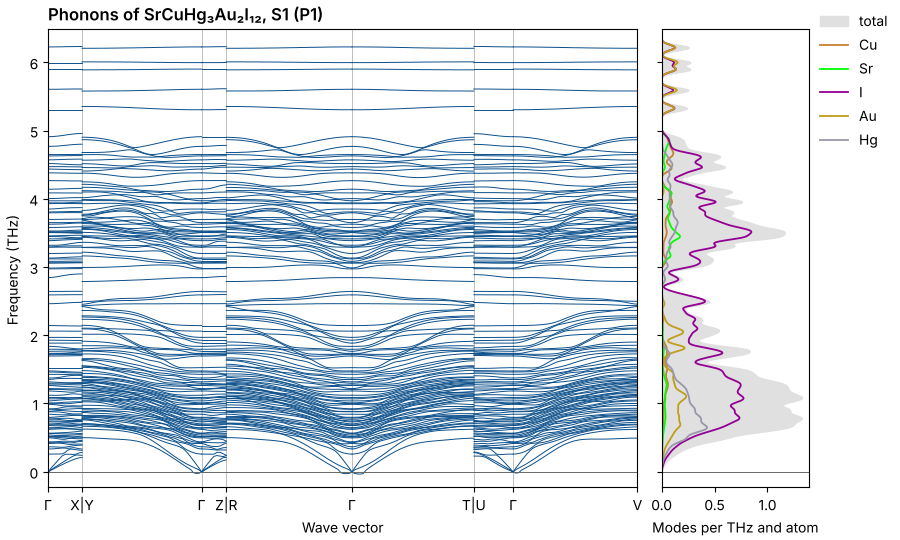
The phonon dispersion of S1, the lowest state, and its density of states by element, from finite displacements in a supercell of 608 atoms in the learned potential, with no splitting of longitudinal and transverse optical modes at Γ. No branch is imaginary by more than 0.1i THz. The top tenth of the frequency range, which ends near 6.2 THz, is 53% Au and 47% I by kinetic energy, and the lowest 15% of the modes are 50% I and 33% Hg.

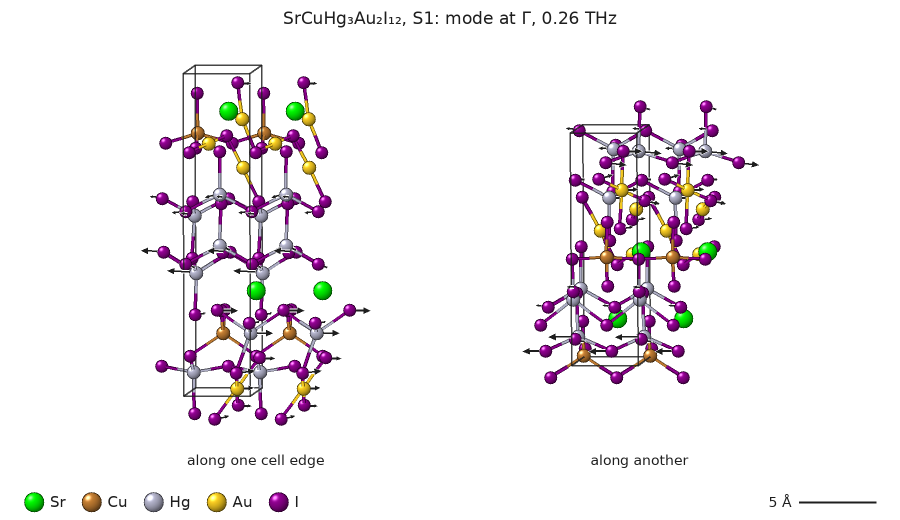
The lowest optical mode at Γ, in S1: 0.26 THz (9 cm⁻¹). By kinetic energy it is 53% Hg and 40% I. The arrows give the atoms' displacements, much enlarged and seen along two edges of the cell. Those under 15% of the largest are left out.

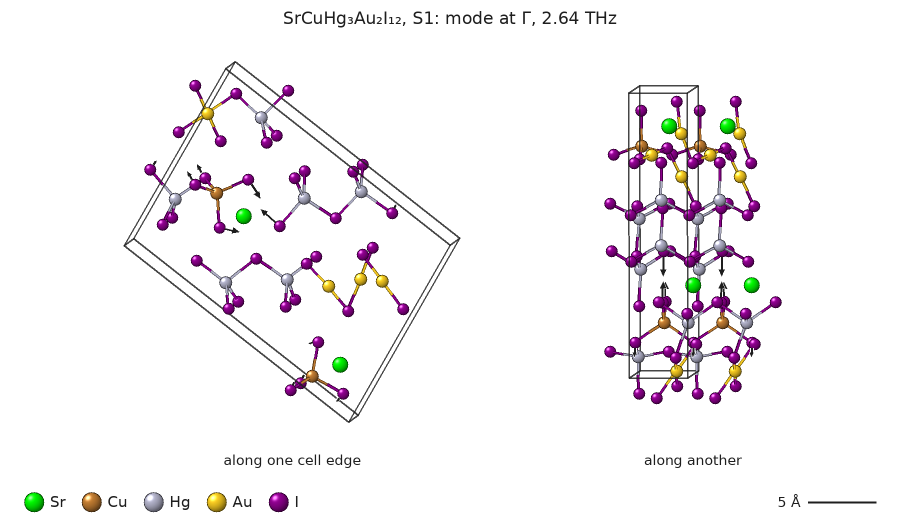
The mode at Γ in which I carries most of the motion, in S1: 2.64 THz (88 cm⁻¹). By kinetic energy it is 98% I. The arrows give the atoms' displacements, much enlarged and seen along two edges of the cell. Those under 15% of the largest are left out.

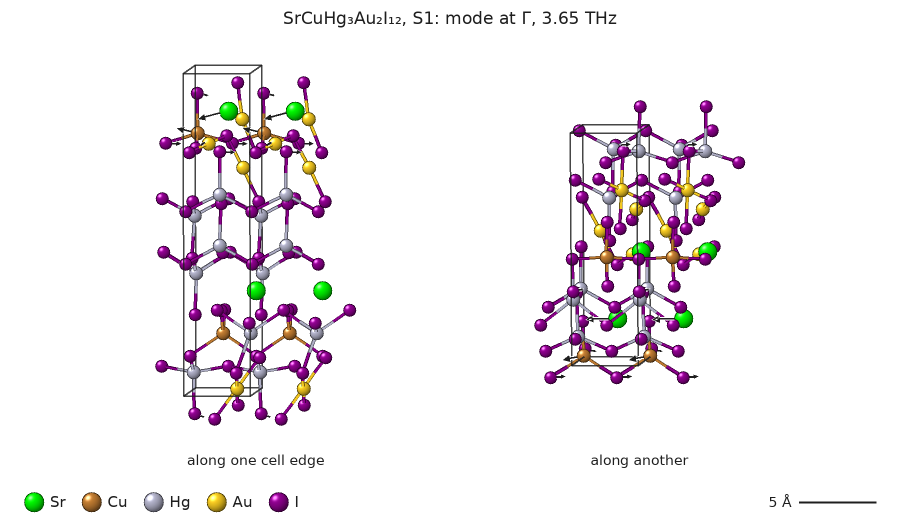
The mode at Γ in which Sr carries most of the motion, in S1: 3.65 THz (122 cm⁻¹). By kinetic energy it is 52% Sr, 29% I and 17% Cu. The arrows give the atoms' displacements, much enlarged and seen along two edges of the cell. Those under 15% of the largest are left out.

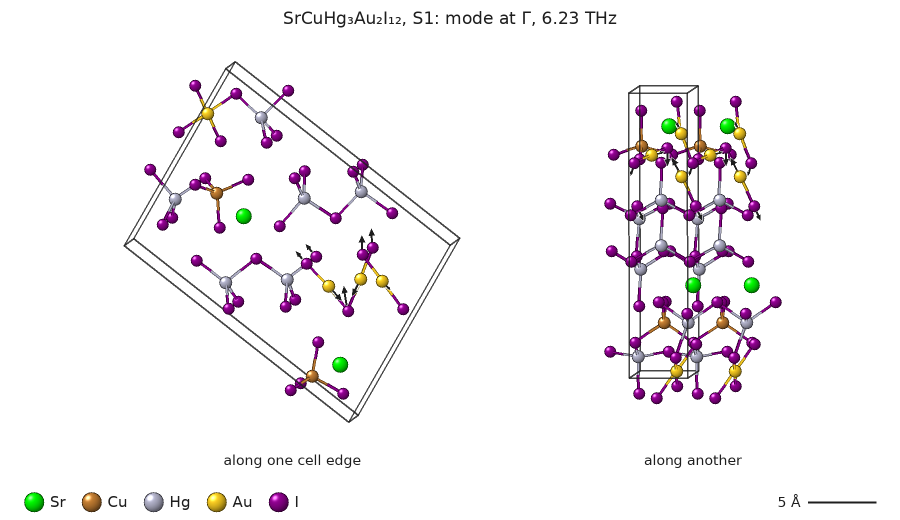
The highest mode at Γ, in S1: 6.23 THz (208 cm⁻¹). By kinetic energy it is 51% Au and 49% I. The arrows give the atoms' displacements, much enlarged and seen along two edges of the cell. Those under 15% of the largest are left out.

## S2, at +2.4 meV/atom

Harmonic phonons, in a supercell of 76 atoms: the mean frequency is 2.40 THz and the highest 6.18 THz.
At the few wave vectors tested for instability, no mode lies below 0.3i THz.
The zero-point energy is 14.9 meV/atom. The vibrational free energy is -93.4 meV/atom at 300 K and -537.5 at 900 K, with entropies of 6.66 and 9.94 k per atom.

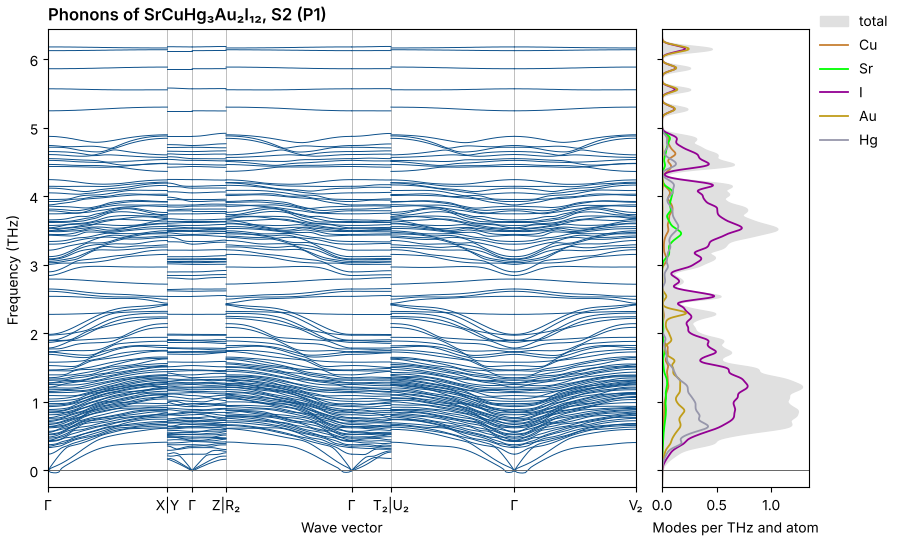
The phonon dispersion of S2, at +2.4 meV/atom, and its density of states by element, from finite displacements in a supercell of 608 atoms in the learned potential, with no splitting of longitudinal and transverse optical modes at Γ. No branch is imaginary by more than 0.1i THz. The top tenth of the frequency range, which ends near 6.2 THz, is 53% Au and 47% I by kinetic energy, and the lowest 15% of the modes are 49% I and 33% Hg.

## S3, at +2.4 meV/atom

Harmonic phonons, in a supercell of 76 atoms: the mean frequency is 2.40 THz and the highest 6.15 THz.
At the few wave vectors tested for instability, no mode lies below 0.3i THz.
On the mesh, 0.1% of the modes came out below 0.3i THz. Imaginary modes count as real in what follows.
The zero-point energy is 14.9 meV/atom. The vibrational free energy is -93.4 meV/atom at 300 K and -537.5 at 900 K, with entropies of 6.66 and 9.94 k per atom.

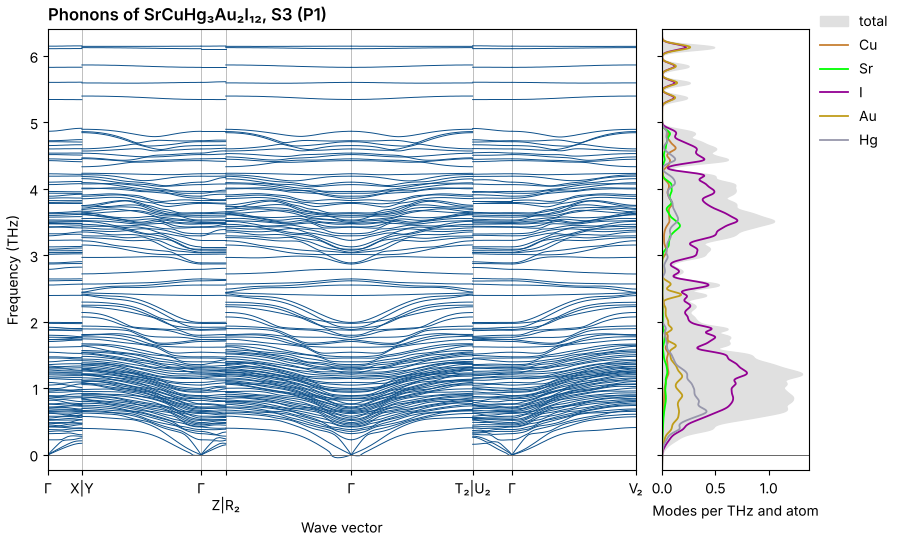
The phonon dispersion of S3, at +2.4 meV/atom, and its density of states by element, from finite displacements in a supercell of 608 atoms in the learned potential, with no splitting of longitudinal and transverse optical modes at Γ. No branch is imaginary by more than 0.1i THz. The top tenth of the frequency range, which ends near 6.2 THz, is 54% Au and 46% I by kinetic energy, and the lowest 15% of the modes are 49% I, 33% Hg and 15% Au.
